# Inelastic neutron scattering: SrCuHg3Au2I12, polymorph S1

The nominal charges in SrCuHg3Au2I12 are Sr +2, Cu +2, Hg +2, Au +1 and I -1.

The phonons here are calculated in the learned interatomic potential that was used for the structure search.

A neutron that creates a phonon loses that phonon's energy, so the scattering at each momentum transfer Q maps the spectrum. For one mode of angular frequency ω and eigenvector e, the strength is |Σ b·exp(−Q·U·Q/2)·(Q·e)/√m|²·(n + 1)·ħ/(2ω). Σ runs over the primitive cell's N atoms, b is the natural element's coherent scattering length in pymatgen's table, U the atom's mean square displacement, m its mass and n the mode's occupation. The dynamical matrix is taken at Q with the atoms' positions in its phases, so e already holds the phase factor through which the atoms interfere. S(Q, E) is the sum of the strengths in an energy bin, averaged over the directions of Q, and divided by N and by the bin's width. Modes under 0.1 THz are left out.

## Polymorph S1

The phonons are the learned potential's, from a supercell of 228 atoms. In each of 40 shells of Q, 0.25 1/Å thick, 100 vectors were drawn at random. The table gives S(Q, E) in thousandths of fm² per meV and atom, averaged over ranges of Q in 1/Å. Empty rows are skipped. Below the optical modes the scattering comes from few of the vectors, and is the least sure. Warming fills the low modes, but its thermal factor also weakens every one-phonon line, so the warm spectrum can lie under the cold one at high energies.

| Energy (meV) | 20 K, Q 0 to 2 | 20 K, Q 2 to 4 | 20 K, Q 4 to 6 | 20 K, Q 6 to 8 | 20 K, Q 8 to 10 | 300 K, Q 2 to 10 |
| --- | --- | --- | --- | --- | --- | --- |
| 0.0 to 0.7 | 7.0 | 47.0 | 110.3 | 208.2 | 278.1 | 420.0 |
| 0.7 to 1.3 | 14.9 | 139.4 | 341.4 | 603.6 | 935.9 | 1143.8 |
| 1.3 to 2.0 | 29.4 | 229.0 | 637.4 | 1102.5 | 1643.3 | 1666.6 |
| 2.0 to 2.7 | 37.4 | 331.8 | 955.2 | 1643.3 | 2337.2 | 2109.4 |
| 2.7 to 3.3 | 34.3 | 324.6 | 860.5 | 1483.5 | 2148.9 | 1818.2 |
| 3.3 to 4.0 | 24.2 | 217.9 | 594.2 | 1032.5 | 1482.8 | 1127.6 |
| 4.0 to 4.7 | 18.4 | 180.8 | 477.2 | 795.0 | 1183.5 | 811.0 |
| 4.7 to 5.4 | 15.3 | 155.1 | 385.0 | 671.6 | 996.2 | 629.9 |
| 5.4 to 6.0 | 9.9 | 98.4 | 239.0 | 437.4 | 649.2 | 379.0 |
| 6.0 to 6.7 | 5.2 | 56.0 | 145.1 | 254.4 | 374.6 | 209.7 |
| 6.7 to 7.4 | 5.1 | 49.1 | 127.6 | 220.3 | 325.6 | 174.2 |
| 7.4 to 8.0 | 4.6 | 34.0 | 90.6 | 157.8 | 230.2 | 126.6 |
| 8.0 to 8.7 | 3.7 | 24.8 | 61.6 | 110.4 | 169.2 | 85.8 |
| 8.7 to 9.4 | 2.1 | 19.1 | 49.4 | 85.2 | 126.5 | 65.1 |
| 9.4 to 10.0 | 1.2 | 9.5 | 24.1 | 43.7 | 63.9 | 31.3 |
| 10.0 to 10.7 | 1.8 | 15.3 | 39.0 | 71.7 | 105.6 | 47.5 |
| 10.7 to 11.4 | 0.3 | 2.3 | 4.4 | 9.6 | 15.1 | 6.5 |
| 11.4 to 12.0 | 1.4 | 6.4 | 16.8 | 29.7 | 47.5 | 12.9 |
| 12.0 to 12.7 | 2.0 | 11.4 | 25.9 | 45.1 | 74.0 | 21.7 |
| 12.7 to 13.4 | 3.3 | 19.4 | 46.6 | 93.9 | 134.0 | 45.4 |
| 13.4 to 14.1 | 4.8 | 24.8 | 61.4 | 107.2 | 165.3 | 51.5 |
| 14.1 to 14.7 | 7.5 | 42.3 | 106.5 | 195.3 | 284.9 | 87.4 |
| 14.7 to 15.4 | 6.5 | 34.2 | 83.9 | 156.1 | 230.0 | 63.3 |
| 15.4 to 16.1 | 5.1 | 25.6 | 62.4 | 116.8 | 169.4 | 48.8 |
| 16.1 to 16.7 | 4.8 | 27.1 | 66.1 | 117.3 | 175.4 | 51.4 |
| 16.7 to 17.4 | 4.1 | 22.4 | 57.3 | 101.9 | 153.9 | 42.5 |
| 17.4 to 18.1 | 1.7 | 8.1 | 17.3 | 36.6 | 53.7 | 11.1 |
| 18.1 to 18.7 | 3.8 | 17.4 | 44.4 | 85.8 | 120.3 | 32.1 |
| 18.7 to 19.4 | 3.6 | 16.9 | 42.4 | 79.0 | 122.0 | 30.6 |
| 19.4 to 20.1 | 2.2 | 10.3 | 27.5 | 44.6 | 63.8 | 19.6 |
| 20.1 to 20.7 | 0.9 | 4.1 | 10.0 | 21.9 | 30.8 | 8.8 |
| 21.4 to 22.1 | 0.4 | 1.7 | 4.5 | 9.3 | 13.4 | 3.0 |
| 22.1 to 22.8 | 0.2 | 1.1 | 2.4 | 5.3 | 7.4 | 1.6 |
| 22.8 to 23.4 | 0.7 | 2.6 | 6.9 | 13.7 | 21.5 | 5.8 |
| 24.1 to 24.8 | 0.7 | 2.5 | 6.3 | 13.4 | 19.5 | 4.0 |
| 24.8 to 25.4 | 0.7 | 2.5 | 6.3 | 12.3 | 18.8 | 5.0 |
| 25.4 to 26.1 | 0.7 | 2.3 | 6.1 | 13.4 | 17.9 | 3.7 |

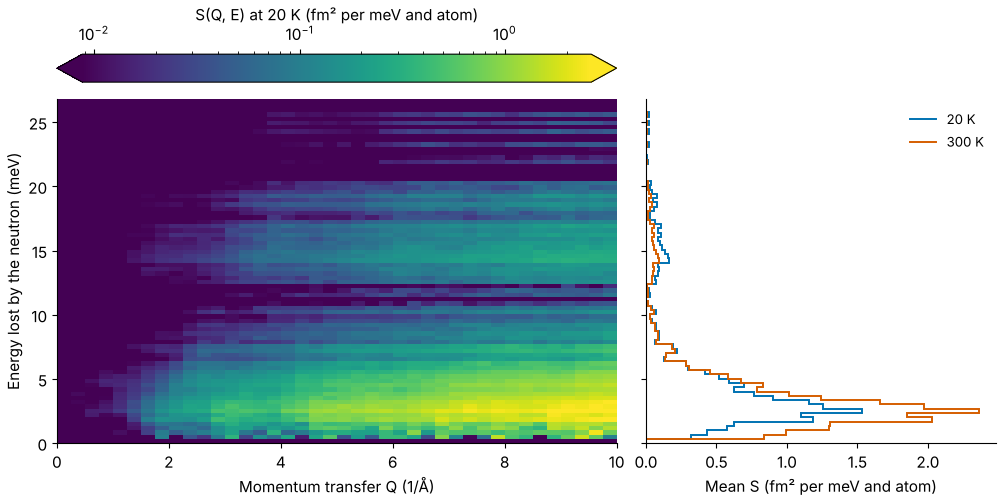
The coherent one-phonon scattering by a powder of S1 at 20 K (left, on a logarithmic scale), and its mean over Q from 2 to 10 1/Å at two temperatures (right). The speckle comes from sampling 100 vectors in each shell of Q.

These are the peaks of the mean spectrum at 20 K. A peak is a bin, 0.33 meV wide, that stands over three combined standard errors above the dip between it and any higher one. The search starts after the first bin that lies wholly above 0.1 THz, and at most the ten highest are listed.

| Energy (meV) | THz | S (fm² per meV and atom) | Standard error of S over ten batches of directions |
| --- | --- | --- | --- |
| 2.5 | 0.61 | 1.5332 | ±0.0192 |
| 4.5 | 1.09 | 0.6952 | ±0.0068 |
| 7.2 | 1.74 | 0.2169 | ±0.0045 |
| 8.5 | 2.06 | 0.0942 | ±0.0016 |
| 13.6 | 3.28 | 0.0940 | ±0.0014 |
| 14.2 | 3.44 | 0.1616 | ±0.0021 |
| 16.2 | 3.92 | 0.1060 | ±0.0020 |
| 16.9 | 4.09 | 0.1070 | ±0.0024 |
| 18.6 | 4.49 | 0.0790 | ±0.0015 |
| 19.2 | 4.65 | 0.0789 | ±0.0015 |

## Limits

As a test, six supercells were drawn from the harmonic phonons' own distribution of displacements, with zero-point motion. This is the rms force that the harmonic constants miss in them, as a share of the whole, at the first of 100, 300 and 600 K where it passes 40%. A large share need not shift an element's mean frequency much.

| T (K) | All atoms of S1 | Cu | Sr | I | Au | Hg |
| --- | --- | --- | --- | --- | --- | --- |
| 300 | 40% | 40% | 36% | 37% | 40% | 49% |
| 600 | 57% | 57% | 60% | 53% | 66% | 60% |

The bars cover the sampling alone. Incoherent scattering, absorption, scattering by several phonons and the modes' widths are left out, as is which Q and E an instrument can reach. With the force constants interpolated between the supercell's own wave vectors, S1 has imaginary modes down to 0.23i THz, which are left out of any sum that meets them. At q = (0, 1/2, 1/2) in the conventional cell's reciprocal axes, interpolation gives 0.23i THz, and a supercell that holds that wave vector gives 0.23 THz. So that mode is an artefact of the interpolation. In S1 57% of the rms force at 600 K isn't harmonic, so its values at that temperature and above are rough. For Hg in S1 49% of the rms force isn't harmonic at 300 K, so that element's motion is rough from there. No separate long-range electric term is added to the phonons, so the splitting of longitudinal from transverse optical modes is missing at Γ and rough near it. Neutrons are strongly absorbed by natural Hg, and that absorption is left out.
